# Piezoelectricity, polarisation and second harmonics: K7Na7Tl7Ag7Hg8O18, polymorph F1

The nominal charges in K7Na7Tl7Ag7Hg8O18 are K +1, Na +1, Tl +1, Ag +1, Hg +1 and O -2.

The state of this polymorph that was run is F1-1.

## Strained cells

The point group 1 has no inversion centre, so a strain can polarise the crystal. The relaxed cell was strained in each of the six ways, in both senses, with the atoms held at their fractional places. Each cell gave its polarisation as a Berry phase, its stress and its forces, in r²SCAN+rVV10 in our DFT code, on a mesh of 4×4×3 k-points. Shears are engineering strains, and a positive stress is a tension. The phases are along the cell's three vectors, in cycles, and only their changes mean anything. For each cell our DFT code printed the axis, the mesh, and the electronic, ionic and total phases, and returned the stress in GPa, as xx, yy, zz, yz, xz and xy, and the forces in eV/Å:

```
strain xx +1%
b1 4×4×3 0.83098594 320.60317293 321.43415887
b2 4×4×3 -0.52645539 323.62146297 323.09500757
b3 4×4×3 -0.31113062 313.67986967 313.36873905
stress 0.9802 0.3914 0.3840 -0.0190 0.0082 -0.0479
O1 -0.26931 0.08388 -0.06252
O2 -0.04082 0.00856 -0.01423
O3 0.02551 -0.01692 -0.01482
O4 -0.01774 0.00029 0.01760
O5 -0.06944 0.04688 -0.01664
O6 0.02932 -0.00882 -0.00885
O7 -0.00584 -0.01321 -0.00188
O8 0.00282 0.00597 0.02326
O9 -0.02497 0.00647 -0.00077
O10 -0.01952 -0.01173 0.02934
O11 -0.01908 -0.02845 0.00672
O12 0.02346 0.00219 -0.02582
O13 0.03726 0.02139 -0.01927
O14 0.08531 0.01639 0.01201
O15 0.04462 0.00069 -0.00500
O16 0.04726 -0.00750 0.01471
O17 0.27489 -0.07877 0.05564
O18 -0.00096 0.06976 -0.02206
Na1 -0.02551 0.01119 0.00263
Na2 -0.00585 0.00125 -0.00976
Na3 0.04403 -0.00014 -0.00478
Na4 -0.01117 0.00223 -0.00999
Na5 -0.02696 0.00515 -0.01396
Na6 -0.03778 0.00913 -0.00553
Na7 0.00989 -0.00855 -0.00795
K1 -0.00225 -0.00985 0.02103
K2 -0.01956 -0.02357 0.00823
K3 0.00048 0.02673 -0.00580
K4 0.01536 -0.00399 0.00469
K5 -0.01496 0.00749 0.00339
K6 -0.00618 -0.00063 -0.01762
K7 -0.00833 0.01032 -0.00497
Ag1 -0.02207 0.00186 0.00988
Ag2 -0.00565 0.00442 0.01145
Ag3 -0.02084 0.01804 -0.04200
Ag4 0.01960 -0.04364 0.02599
Ag5 -0.02159 0.00850 -0.01555
Ag6 0.04671 -0.00903 0.00497
Ag7 0.05629 -0.00843 -0.04217
Hg1 -0.02559 -0.01980 0.01018
Hg2 -0.02076 0.01483 0.02696
Hg3 -0.01664 0.00507 0.01537
Hg4 -0.02077 -0.01068 -0.01331
Hg5 0.00274 0.00898 -0.02157
Hg6 -0.00408 -0.01573 0.01369
Hg7 0.00832 -0.00012 0.02613
Hg8 -0.02148 -0.00895 0.01126
Tl1 -0.08842 0.00317 0.02546
Tl2 -0.00747 -0.04899 0.05109
Tl3 -0.07951 0.02179 -0.00266
Tl4 0.07809 -0.02032 -0.02109
Tl5 0.06110 0.01771 0.02663
Tl6 0.02594 0.00844 0.00324
Tl7 0.04212 -0.05095 -0.03096

strain xx -1%
b1 4×4×3 0.85385410 320.60317293 321.45702704
b2 4×4×3 -0.53927990 323.62146297 323.08218307
b3 4×4×3 -0.30339943 313.67986967 313.37647024
stress -1.0706 -0.4174 -0.4109 0.0220 -0.0129 0.0583
O1 0.29852 -0.09494 0.06961
O2 0.04349 -0.00758 0.01635
O3 -0.02818 0.01656 0.01868
O4 0.01987 -0.00213 -0.01609
O5 0.07273 -0.05235 0.01660
O6 -0.03270 0.01184 0.00993
O7 0.00751 0.01207 0.00173
O8 -0.00208 -0.00564 -0.02521
O9 0.02796 -0.00936 -0.00030
O10 0.01927 0.01642 -0.03176
O11 0.02299 0.02895 -0.00584
O12 -0.02680 -0.00293 0.02762
O13 -0.04096 -0.02768 0.02483
O14 -0.08982 -0.01488 -0.01282
O15 -0.04997 -0.00222 0.00575
O16 -0.05531 0.00713 -0.01567
O17 -0.30823 0.09048 -0.06362
O18 0.00310 -0.07673 0.02377
Na1 0.03328 -0.01288 -0.00364
Na2 0.00695 -0.00191 0.01266
Na3 -0.04994 0.00178 0.00500
Na4 0.01439 -0.00329 0.01123
Na5 0.03197 -0.00511 0.01237
Na6 0.03863 -0.01021 0.00602
Na7 -0.01130 0.01064 0.00781
K1 0.00248 0.01010 -0.02169
K2 0.02043 0.02463 -0.00792
K3 0.00128 -0.02722 0.00698
K4 -0.01749 0.00465 -0.00532
K5 0.01538 -0.00718 -0.00288
K6 0.00688 0.00032 0.01890
K7 0.01103 -0.00922 0.00354
Ag1 0.02837 -0.00201 -0.01517
Ag2 0.00774 -0.00244 -0.01605
Ag3 0.02062 -0.01919 0.04539
Ag4 -0.02202 0.04440 -0.02678
Ag5 0.02738 -0.01038 0.01554
Ag6 -0.05077 0.01166 -0.00668
Ag7 -0.06224 0.01124 0.04835
Hg1 0.02742 0.02098 -0.01057
Hg2 0.02120 -0.01558 -0.02853
Hg3 0.01923 -0.00722 -0.01534
Hg4 0.02680 0.01060 0.01452
Hg5 -0.00190 -0.01131 0.02164
Hg6 0.00186 0.01681 -0.01484
Hg7 -0.01012 -0.00003 -0.02949
Hg8 0.02241 0.01077 -0.01293
Tl1 0.09992 -0.00048 -0.02879
Tl2 0.00638 0.05178 -0.05530
Tl3 0.08712 -0.02445 0.00356
Tl4 -0.08749 0.02677 0.02272
Tl5 -0.06556 -0.01833 -0.02901
Tl6 -0.03396 -0.00860 -0.00038
Tl7 -0.04773 0.05290 0.03157

strain yy +1%
b1 4×4×3 0.84161744 320.60317293 321.44479038
b2 4×4×3 -0.52679850 323.62146297 323.09466446
b3 4×4×3 -0.30155607 313.67986967 313.37831360
stress 0.3906 1.1921 0.4985 0.0136 -0.0424 0.0309
O1 -0.01863 -0.00838 -0.00567
O2 -0.02148 0.14947 0.06836
O3 -0.01716 -0.06022 -0.00052
O4 -0.01948 0.00220 -0.00930
O5 0.00398 0.04822 0.00793
O6 -0.00847 -0.01624 -0.00546
O7 -0.00812 -0.11484 -0.07932
O8 -0.04041 -0.03201 0.09110
O9 0.00873 -0.04504 -0.01854
O10 -0.07308 0.14046 0.07217
O11 0.05247 -0.23572 -0.04543
O12 0.03713 0.05785 -0.08476
O13 -0.01514 0.01049 0.00077
O14 0.03544 0.01891 -0.04151
O15 -0.00919 0.07900 0.00396
O16 -0.00037 -0.00627 -0.01851
O17 0.02381 0.02683 0.01265
O18 0.02321 0.04647 -0.01783
Na1 0.00515 -0.00850 -0.01298
Na2 -0.00149 0.02209 0.02422
Na3 0.01104 0.01661 0.00510
Na4 0.00522 0.02123 -0.01496
Na5 0.00136 0.00471 -0.00391
Na6 -0.02769 -0.01560 -0.01252
Na7 0.01621 0.00142 0.00720
K1 -0.01470 -0.05574 0.01614
K2 -0.00389 -0.00150 0.01246
K3 0.01624 0.02985 -0.00117
K4 0.00811 -0.00707 -0.00288
K5 -0.01841 0.00216 0.00652
K6 -0.00207 0.03743 -0.01953
K7 0.00654 0.03253 -0.00483
Ag1 0.04167 0.01209 -0.02160
Ag2 0.01507 -0.00554 -0.03141
Ag3 0.00508 -0.01306 -0.00527
Ag4 -0.00361 -0.04112 0.02604
Ag5 0.01788 -0.00704 0.03839
Ag6 0.01158 0.02168 -0.01303
Ag7 -0.00286 -0.02772 0.02115
Hg1 -0.00046 -0.01646 -0.00034
Hg2 -0.01021 0.06420 -0.00527
Hg3 -0.02756 -0.03863 0.00973
Hg4 0.01278 -0.00525 -0.00168
Hg5 -0.01057 0.04336 0.00508
Hg6 -0.01439 -0.02495 0.00353
Hg7 -0.00078 0.00627 -0.01495
Hg8 -0.01895 -0.03009 0.01725
Tl1 0.01387 -0.09561 0.05121
Tl2 -0.02721 -0.03117 0.02024
Tl3 -0.02376 -0.07429 0.02585
Tl4 0.00258 -0.01828 -0.03238
Tl5 0.04459 0.08082 0.00777
Tl6 0.00589 0.11927 -0.03382
Tl7 0.01455 -0.05931 0.00458

strain yy -1%
b1 4×4×3 0.84259573 320.60317293 321.44576866
b2 4×4×3 -0.53902997 323.62146297 323.08243300
b3 4×4×3 -0.31296700 313.67986967 313.36690267
stress -0.4182 -1.2934 -0.5369 -0.0215 0.0489 -0.0327
O1 0.02008 0.00951 0.00667
O2 0.02300 -0.16253 -0.07715
O3 0.01828 0.06361 0.00143
O4 0.02077 -0.00303 0.01117
O5 -0.00705 -0.05220 -0.01365
O6 0.00983 0.01876 0.00710
O7 0.01036 0.12217 0.08681
O8 0.04609 0.02803 -0.09995
O9 -0.00982 0.05174 0.01817
O10 0.08056 -0.15688 -0.08186
O11 -0.06042 0.26435 0.05426
O12 -0.04071 -0.06069 0.09041
O13 0.01908 -0.01224 0.00000
O14 -0.03681 -0.01745 0.04673
O15 0.01034 -0.09256 -0.00123
O16 0.00011 0.00522 0.02162
O17 -0.02642 -0.02725 -0.01321
O18 -0.02621 -0.04664 0.02096
Na1 -0.00502 0.00957 0.01432
Na2 0.00279 -0.02411 -0.02574
Na3 -0.01318 -0.02147 -0.00576
Na4 -0.00587 -0.02193 0.01714
Na5 -0.00382 -0.00483 0.00133
Na6 0.02819 0.01729 0.01341
Na7 -0.01808 -0.00466 -0.00892
K1 0.01545 0.06128 -0.01785
K2 0.00362 0.00177 -0.01225
K3 -0.01787 -0.03097 0.00193
K4 -0.00929 0.00840 0.00203
K5 0.02023 0.00045 -0.00650
K6 0.00208 -0.04159 0.01964
K7 -0.00578 -0.03329 0.00433
Ag1 -0.04423 -0.01258 0.02141
Ag2 -0.01276 0.00911 0.03162
Ag3 -0.00552 0.02096 0.00431
Ag4 0.00449 0.04362 -0.02699
Ag5 -0.01901 0.01112 -0.04005
Ag6 -0.01214 -0.02609 0.01626
Ag7 0.00291 0.02796 -0.02350
Hg1 0.00121 0.01758 -0.00007
Hg2 0.01243 -0.06858 0.00601
Hg3 0.03236 0.04251 -0.01045
Hg4 -0.01094 0.00304 0.00254
Hg5 0.01233 -0.05245 -0.00631
Hg6 0.01494 0.02646 -0.00325
Hg7 0.00082 -0.00717 0.01413
Hg8 0.01638 0.03506 -0.01682
Tl1 -0.02012 0.11141 -0.05437
Tl2 0.02841 0.03277 -0.01899
Tl3 0.02602 0.08758 -0.02734
Tl4 -0.00028 0.02140 0.03655
Tl5 -0.05017 -0.09093 -0.00723
Tl6 -0.00880 -0.13795 0.03643
Tl7 -0.01279 0.05730 -0.00924

strain zz +1%
b1 4×4×3 0.84493024 320.60317293 321.44810317
b2 4×4×3 -0.53704265 323.62146297 323.08442032
b3 4×4×3 -0.31026050 313.67986967 313.36960917
stress 0.3841 0.5003 0.9323 -0.0270 -0.0532 0.0152
O1 -0.00267 -0.01568 0.00823
O2 -0.03755 0.06964 0.00656
O3 0.00226 -0.08724 -0.03039
O4 0.02835 0.00709 -0.00788
O5 -0.01069 0.03571 -0.01294
O6 -0.00743 0.01733 -0.00668
O7 0.00114 -0.07120 -0.01715
O8 -0.03776 -0.05097 0.08590
O9 -0.00056 0.00257 -0.04476
O10 -0.02029 0.02081 0.06721
O11 -0.00391 -0.02509 -0.03510
O12 0.02167 0.09888 -0.12485
O13 -0.00407 0.02013 0.04561
O14 0.02926 0.05851 0.00321
O15 -0.00097 0.01547 0.12957
O16 -0.00860 0.01721 -0.00080
O17 0.00323 -0.00244 -0.01790
O18 0.04085 0.02653 -0.00434
Na1 0.02038 -0.00608 0.01318
Na2 -0.01071 0.00200 -0.01842
Na3 -0.00281 -0.01862 -0.01963
Na4 0.02043 0.00378 0.01310
Na5 -0.01316 -0.00560 -0.02185
Na6 -0.01126 -0.02647 -0.01580
Na7 0.00964 -0.00409 -0.01044
K1 -0.01673 0.00847 -0.03799
K2 -0.00763 0.00648 0.01385
K3 0.01421 0.00560 0.01265
K4 0.01948 -0.00144 0.00374
K5 -0.00661 0.00691 0.01491
K6 -0.00244 -0.01259 -0.02867
K7 0.00487 0.01771 0.00870
Ag1 -0.00728 0.01085 -0.01582
Ag2 0.03265 0.02359 -0.05276
Ag3 0.01573 -0.00743 -0.01884
Ag4 -0.00535 -0.03698 -0.00711
Ag5 -0.01427 0.04425 0.00151
Ag6 0.01187 0.00557 -0.01008
Ag7 -0.01846 0.00594 0.01384
Hg1 -0.00244 0.00522 0.02428
Hg2 -0.04113 -0.02534 0.04009
Hg3 -0.00562 0.01180 0.01382
Hg4 0.00010 -0.02245 0.01917
Hg5 0.01089 -0.02790 -0.02890
Hg6 0.01147 -0.01093 0.00505
Hg7 0.02904 -0.01992 0.03335
Hg8 -0.03064 0.01227 0.05522
Tl1 -0.00025 -0.04013 0.09411
Tl2 -0.00356 -0.02057 0.06063
Tl3 0.00348 -0.03228 0.10908
Tl4 0.00603 -0.02274 -0.13348
Tl5 0.02062 0.02783 0.05391
Tl6 0.01539 0.02029 -0.12290
Tl7 -0.03810 -0.01427 -0.10496

strain zz -1%
b1 4×4×3 0.83943554 320.60317293 321.44260848
b2 4×4×3 -0.52851054 323.62146297 323.09295242
b3 4×4×3 -0.30414359 313.67986967 313.37572608
stress -0.4108 -0.5350 -1.0096 0.0322 0.0540 -0.0178
O1 0.00141 0.01901 -0.00890
O2 0.04004 -0.07117 -0.00464
O3 -0.00287 0.09396 0.03546
O4 -0.03184 -0.01041 0.01363
O5 0.00725 -0.04050 0.01022
O6 0.00909 -0.01695 0.00684
O7 0.00100 0.07510 0.01296
O8 0.04165 0.05729 -0.09008
O9 0.00211 -0.00452 0.05308
O10 0.01892 -0.01681 -0.07306
O11 0.00499 0.02648 0.04055
O12 -0.02675 -0.10829 0.13207
O13 0.00624 -0.02279 -0.04903
O14 -0.02966 -0.06272 -0.00262
O15 0.00185 -0.01516 -0.15019
O16 0.00686 -0.02014 0.00110
O17 -0.00510 0.00335 0.01839
O18 -0.04398 -0.02958 0.00612
Na1 -0.02054 0.00632 -0.01833
Na2 0.01360 -0.00215 0.02262
Na3 0.00401 0.02209 0.02308
Na4 -0.02201 -0.00535 -0.01356
Na5 0.01146 0.00513 0.02015
Na6 0.01042 0.03005 0.01780
Na7 -0.00866 0.00555 0.01299
K1 0.01858 -0.01045 0.04394
K2 0.00797 -0.00619 -0.01641
K3 -0.01600 -0.00459 -0.01235
K4 -0.02203 0.00149 -0.00397
K5 0.00581 -0.00651 -0.01628
K6 0.00252 0.01222 0.03030
K7 -0.00424 -0.01868 -0.01194
Ag1 0.00964 -0.01249 0.01444
Ag2 -0.03391 -0.02333 0.05044
Ag3 -0.01742 0.01008 0.02020
Ag4 0.00626 0.03711 0.01087
Ag5 0.01669 -0.04682 -0.00054
Ag6 -0.01013 -0.00634 0.01319
Ag7 0.02324 -0.00793 -0.01245
Hg1 0.00429 -0.00548 -0.02644
Hg2 0.04287 0.02791 -0.04252
Hg3 0.01019 -0.01578 -0.01472
Hg4 0.00172 0.02280 -0.02111
Hg5 -0.01155 0.02618 0.03041
Hg6 -0.01286 0.01156 -0.00470
Hg7 -0.03231 0.02192 -0.03838
Hg8 0.03174 -0.01155 -0.06004
Tl1 -0.00476 0.04350 -0.10491
Tl2 0.00116 0.02120 -0.06377
Tl3 -0.00536 0.03876 -0.12349
Tl4 -0.00790 0.02544 0.14537
Tl5 -0.02083 -0.03179 -0.05893
Tl6 -0.01685 -0.02137 0.14247
Tl7 0.04399 0.01134 0.11471

strain yz +2%
b1 4×4×3 0.84364168 320.60317293 321.44681461
b2 4×4×3 -0.53431253 323.62146297 323.08715044
b3 4×4×3 -0.30753348 313.67986967 313.37233619
stress -0.0514 -0.0007 -0.0887 0.7589 0.0461 -0.0680
O1 0.03025 -0.01359 -0.02885
O2 -0.00580 0.12787 0.09446
O3 0.04288 0.04496 -0.08179
O4 -0.00320 0.00060 -0.01380
O5 0.09127 0.04236 0.01512
O6 -0.00526 0.00114 0.02850
O7 -0.00372 -0.13792 -0.09743
O8 0.02102 0.16771 -0.12850
O9 0.00315 -0.00133 0.00565
O10 -0.02272 0.10100 0.02593
O11 0.02802 -0.10406 -0.01333
O12 -0.10047 -0.14608 0.22222
O13 0.03593 0.00882 0.04065
O14 -0.11509 -0.07521 0.11300
O15 0.00112 -0.03022 -0.00402
O16 0.01090 -0.04255 0.00772
O17 -0.06469 -0.00191 0.00472
O18 -0.03888 0.00090 0.05123
Na1 -0.01469 -0.02978 -0.00735
Na2 -0.02412 0.05953 0.00396
Na3 0.00118 -0.00406 -0.03324
Na4 0.00118 -0.03144 0.01348
Na5 -0.00569 -0.00672 -0.02766
Na6 0.04634 -0.00978 -0.04887
Na7 0.01629 0.00258 0.00040
K1 0.00950 0.04871 0.01216
K2 0.01212 0.02024 0.00464
K3 -0.00565 0.00314 -0.00664
K4 0.02300 -0.00379 -0.00540
K5 0.02477 0.00457 -0.00029
K6 0.00079 -0.02402 -0.03437
K7 -0.01020 -0.00491 0.03903
Ag1 0.01297 -0.01982 -0.01808
Ag2 -0.00170 -0.06218 0.02139
Ag3 0.01373 -0.00589 0.00335
Ag4 0.01064 0.02358 -0.04198
Ag5 -0.00550 0.05904 0.07648
Ag6 -0.00858 -0.02287 -0.00454
Ag7 0.00567 0.05563 -0.02884
Hg1 0.01359 -0.02208 0.02050
Hg2 0.02349 -0.00188 -0.04233
Hg3 0.04602 -0.00836 0.01159
Hg4 -0.01252 0.00604 -0.02645
Hg5 0.00565 -0.02115 -0.00056
Hg6 0.00261 -0.00960 -0.02430
Hg7 -0.01825 -0.03705 -0.03212
Hg8 -0.04232 0.01423 0.02396
Tl1 -0.02436 0.07714 -0.05669
Tl2 0.02821 0.00310 -0.01774
Tl3 -0.03445 0.03619 -0.04398
Tl4 -0.07311 -0.03784 -0.04322
Tl5 0.00315 -0.00575 0.07117
Tl6 0.03362 -0.01726 0.02071
Tl7 0.04191 0.02998 -0.01964

strain yz -2%
b1 4×4×3 0.84001330 320.60317293 321.44318623
b2 4×4×3 -0.53149461 323.62146297 323.08996836
b3 4×4×3 -0.30697858 313.67986967 313.37289109
stress 0.0306 -0.0709 0.0295 -0.7602 -0.0372 0.0615
O1 -0.02969 0.01361 0.03158
O2 0.00703 -0.14645 -0.10259
O3 -0.04321 -0.03057 0.08866
O4 0.00489 0.00238 0.01988
O5 -0.09330 -0.04880 -0.02156
O6 0.00584 -0.00382 -0.02882
O7 0.00411 0.16021 0.10777
O8 -0.00940 -0.15329 0.10737
O9 -0.00264 0.00440 -0.00246
O10 0.02355 -0.10716 -0.03129
O11 -0.02967 0.10746 0.01414
O12 0.08763 0.12530 -0.19576
O13 -0.03134 -0.00849 -0.04220
O14 0.11035 0.06290 -0.10652
O15 -0.00139 0.02617 -0.00078
O16 -0.01183 0.03771 -0.00779
O17 0.06145 -0.00066 -0.00275
O18 0.03530 -0.00563 -0.04744
Na1 0.01175 0.03018 0.01018
Na2 0.02622 -0.06046 -0.00948
Na3 0.00098 0.00530 0.03383
Na4 -0.00387 0.02921 -0.01133
Na5 0.00597 0.00695 0.02587
Na6 -0.04765 0.01432 0.05214
Na7 -0.01711 -0.00342 -0.00100
K1 -0.00866 -0.04606 -0.01260
K2 -0.01167 -0.02115 -0.00485
K3 0.00319 -0.00079 0.00593
K4 -0.02585 0.00282 0.00496
K5 -0.02360 -0.00194 -0.00053
K6 -0.00006 0.02563 0.03675
K7 0.01024 0.00022 -0.04101
Ag1 -0.01281 0.02285 0.01661
Ag2 0.00041 0.05970 -0.01734
Ag3 -0.01278 0.00668 -0.00608
Ag4 -0.00879 -0.01991 0.04600
Ag5 0.00894 -0.07415 -0.08801
Ag6 0.01183 0.02181 0.00545
Ag7 -0.00279 -0.05022 0.02052
Hg1 -0.01379 0.02122 -0.02084
Hg2 -0.02320 0.00337 0.03622
Hg3 -0.04084 0.01122 -0.00592
Hg4 0.01339 -0.00584 0.02168
Hg5 -0.00618 0.02371 0.00239
Hg6 -0.00249 0.01280 0.02748
Hg7 0.01552 0.03900 0.03460
Hg8 0.03950 -0.01374 -0.02872
Tl1 0.01964 -0.07376 0.05312
Tl2 -0.02698 -0.00616 0.02392
Tl3 0.03254 -0.03204 0.04185
Tl4 0.07891 0.04347 0.05446
Tl5 -0.00311 0.00305 -0.07312
Tl6 -0.03061 0.02335 -0.02716
Tl7 -0.04385 -0.03253 0.01464

strain xz +2%
b1 4×4×3 0.82239618 320.60317293 321.42556912
b2 4×4×3 -0.53147201 323.62146297 323.08999096
b3 4×4×3 -0.30850156 313.67986967 313.37136811
stress 0.0005 -0.1023 -0.1291 0.0438 0.6004 -0.0399
O1 -0.10943 0.03475 0.01519
O2 -0.03869 -0.02540 -0.07580
O3 -0.01396 0.06187 0.01787
O4 0.04377 -0.00094 0.01883
O5 -0.02168 0.07915 -0.01059
O6 -0.01004 -0.01809 -0.01191
O7 0.00643 0.01314 0.03094
O8 0.03825 0.01751 -0.07543
O9 -0.00767 0.00424 -0.00853
O10 0.02872 -0.05680 -0.00520
O11 -0.00531 0.03564 -0.02550
O12 -0.01833 -0.09119 0.07286
O13 -0.00881 0.02120 0.01420
O14 0.05836 -0.10584 0.04490
O15 -0.02281 -0.00855 0.01836
O16 0.02181 -0.01446 -0.00689
O17 0.08792 -0.04856 0.00048
O18 -0.05378 -0.05001 0.10402
Na1 0.01075 -0.01562 0.04693
Na2 -0.00720 -0.01903 -0.02814
Na3 0.00401 0.00416 -0.01986
Na4 -0.01310 -0.00976 0.03667
Na5 -0.02506 -0.00251 -0.03449
Na6 -0.00605 0.04775 -0.01853
Na7 -0.00622 0.02139 0.01593
K1 0.02883 0.00440 -0.02738
K2 0.00412 0.00264 -0.01331
K3 -0.01180 0.00700 0.02012
K4 -0.00688 0.03264 0.04065
K5 -0.00404 0.01869 -0.00468
K6 -0.03241 0.00022 -0.00297
K7 0.00831 -0.00627 0.00481
Ag1 0.03246 0.03759 -0.01420
Ag2 0.01453 0.01273 0.05076
Ag3 -0.03585 -0.00705 0.00136
Ag4 0.00453 0.01270 -0.02020
Ag5 -0.03722 -0.00739 -0.01293
Ag6 0.00070 -0.00950 -0.00650
Ag7 -0.04251 0.03323 -0.04870
Hg1 -0.00218 -0.00241 -0.01468
Hg2 0.04386 0.00091 -0.06467
Hg3 0.03278 0.02473 -0.03606
Hg4 -0.01860 -0.01541 0.00458
Hg5 -0.02007 0.02851 0.01875
Hg6 0.00760 0.01727 0.01823
Hg7 0.02603 -0.03096 0.05645
Hg8 0.00381 -0.01103 -0.04717
Tl1 0.03021 -0.03188 -0.01048
Tl2 0.10164 0.05959 -0.00546
Tl3 -0.00665 -0.05142 -0.00575
Tl4 -0.03352 -0.08139 0.01138
Tl5 0.03524 -0.00141 0.03141
Tl6 0.00667 0.04133 0.01150
Tl7 -0.06144 0.04790 -0.05114

strain xz -2%
b1 4×4×3 0.86220698 320.60317293 321.46537992
b2 4×4×3 -0.53421167 323.62146297 323.08725130
b3 4×4×3 -0.30578526 313.67986967 313.37408441
stress -0.0420 0.0799 0.0853 -0.0394 -0.6090 0.0386
O1 0.11247 -0.03430 -0.01392
O2 0.04586 0.02740 0.08091
O3 0.01437 -0.05943 -0.01147
O4 -0.04489 0.00020 -0.02307
O5 0.02521 -0.08674 0.01110
O6 0.01196 0.01656 0.01290
O7 -0.00739 -0.01518 -0.03307
O8 -0.03866 -0.01785 0.07183
O9 0.00827 -0.00529 0.00860
O10 -0.02977 0.05866 0.00209
O11 0.00710 -0.03461 0.02746
O12 0.01687 0.08553 -0.06743
O13 0.01129 -0.02215 -0.01474
O14 -0.06362 0.10507 -0.04715
O15 0.02506 0.00763 -0.01629
O16 -0.02076 0.01166 0.00618
O17 -0.08946 0.04987 0.00375
O18 0.04678 0.04074 -0.09771
Na1 -0.01069 0.01319 -0.04661
Na2 0.00992 0.02054 0.03443
Na3 -0.00163 -0.00088 0.01849
Na4 0.00828 0.00901 -0.03700
Na5 0.02457 0.00418 0.03355
Na6 0.00659 -0.04264 0.01990
Na7 0.00738 -0.02023 -0.01690
K1 -0.02863 -0.00545 0.02569
K2 -0.00180 -0.00290 0.01295
K3 0.01001 -0.00717 -0.02092
K4 -0.00049 -0.03352 -0.04089
K5 0.00497 -0.01890 0.00386
K6 0.03126 0.00043 0.00382
K7 -0.00713 0.00518 -0.00539
Ag1 -0.02573 -0.03538 0.01383
Ag2 -0.01692 -0.01330 -0.05537
Ag3 0.03560 0.00925 -0.00387
Ag4 -0.00511 -0.01127 0.02109
Ag5 0.04168 0.00619 0.02010
Ag6 0.00200 0.01086 0.00849
Ag7 0.04310 -0.03297 0.04850
Hg1 0.00344 0.00283 0.01211
Hg2 -0.03962 -0.00032 0.06049
Hg3 -0.03005 -0.02988 0.03211
Hg4 0.02400 0.01360 -0.00395
Hg5 0.02141 -0.02792 -0.01718
Hg6 -0.00937 -0.01476 -0.01711
Hg7 -0.03346 0.03121 -0.06238
Hg8 -0.00243 0.01476 0.04761
Tl1 -0.03379 0.03292 0.01051
Tl2 -0.10169 -0.05314 -0.00571
Tl3 -0.00033 0.05251 0.00581
Tl4 0.03417 0.08381 -0.00429
Tl5 -0.03917 0.00020 -0.03670
Tl6 -0.01288 -0.03849 -0.01294
Tl7 0.06186 -0.04936 0.05392

strain xy +2%
b1 4×4×3 0.85589260 320.60317293 321.45906553
b2 4×4×3 -0.53401767 323.62146297 323.08744529
b3 4×4×3 -0.30461764 313.67986967 313.37525203
stress -0.1281 0.0400 0.0217 -0.0632 -0.0377 0.6461
O1 0.19267 -0.03052 0.04638
O2 -0.01014 -0.03615 -0.01570
O3 0.00066 -0.01462 0.04442
O4 0.00428 -0.04714 -0.00946
O5 0.07107 -0.01400 0.08811
O6 -0.01324 0.00511 -0.01899
O7 -0.00201 -0.03404 -0.01122
O8 0.01805 -0.05774 0.00610
O9 0.03642 0.00431 -0.00431
O10 -0.05283 -0.13510 -0.03644
O11 -0.01351 0.08817 0.03476
O12 -0.00998 0.07465 -0.10648
O13 0.01440 -0.00780 0.03550
O14 -0.02986 0.06218 -0.11130
O15 0.02795 -0.01340 -0.01200
O16 -0.05507 0.02260 -0.01808
O17 -0.16261 0.03529 -0.05049
O18 0.12793 0.01551 -0.03508
Na1 0.01489 0.02217 -0.02076
Na2 0.00568 -0.00223 -0.02331
Na3 -0.00942 0.01313 0.00652
Na4 0.00743 0.02458 0.00268
Na5 0.01211 0.01201 -0.00181
Na6 0.02722 -0.04715 0.04989
Na7 -0.02329 0.03143 0.02626
K1 -0.00857 -0.02054 0.00464
K2 -0.03589 -0.00397 0.00488
K3 0.04853 0.03132 0.00967
K4 -0.01929 0.00744 0.02015
K5 0.01371 -0.03390 0.02019
K6 -0.00169 0.00057 -0.00267
K7 0.00663 0.00635 -0.00561
Ag1 -0.01110 0.05863 0.02952
Ag2 -0.00449 -0.03528 0.03162
Ag3 0.02880 -0.02334 0.01543
Ag4 -0.02174 -0.00421 0.01212
Ag5 0.01478 0.04242 0.00730
Ag6 -0.03077 0.01599 -0.02735
Ag7 -0.03364 0.01897 0.02285
Hg1 -0.04023 -0.00070 -0.01195
Hg2 0.02343 -0.03160 0.03135
Hg3 0.01076 -0.05323 0.02269
Hg4 -0.00871 0.01345 -0.00796
Hg5 0.01528 -0.00604 0.00266
Hg6 -0.02508 -0.01852 0.02556
Hg7 0.00041 -0.02560 -0.03563
Hg8 -0.01806 0.04041 0.01377
Tl1 0.01939 0.03925 -0.02691
Tl2 -0.08280 -0.04902 0.02240
Tl3 0.05014 -0.03976 -0.02897
Tl4 -0.00458 -0.00389 -0.09114
Tl5 0.03484 0.07223 -0.00714
Tl6 0.00535 0.02096 0.04295
Tl7 -0.10420 0.01032 0.04042

strain xy -2%
b1 4×4×3 0.82827286 320.60317293 321.43144580
b2 4×4×3 -0.53139754 323.62146297 323.09006542
b3 4×4×3 -0.30988945 313.67986967 313.36998022
stress 0.0838 -0.0874 -0.0443 0.0661 0.0408 -0.6496
O1 -0.18369 0.03261 -0.04385
O2 0.01111 0.03850 0.01720
O3 0.00006 0.01694 -0.03900
O4 0.00211 0.04783 0.01087
O5 -0.06930 0.00755 -0.09408
O6 0.01179 -0.00173 0.01918
O7 0.00320 0.03058 0.00912
O8 -0.01636 0.05740 -0.00928
O9 -0.03639 -0.00978 0.00393
O10 0.05624 0.13924 0.03030
O11 0.01526 -0.08381 -0.03298
O12 0.00571 -0.07692 0.11071
O13 -0.00663 0.00620 -0.03419
O14 0.02548 -0.06472 0.11215
O15 -0.02553 0.01110 0.01242
O16 0.05175 -0.02178 0.01924
O17 0.15519 -0.03602 0.04974
O18 -0.12753 -0.02595 0.04020
Na1 -0.01528 -0.02532 0.02399
Na2 -0.00370 0.00176 0.02511
Na3 0.00513 -0.01331 -0.00801
Na4 -0.00738 -0.02564 -0.00075
Na5 -0.01526 -0.01338 -0.00087
Na6 -0.02363 0.04457 -0.04902
Na7 0.01906 -0.02922 -0.02726
K1 0.00835 0.02329 -0.00552
K2 0.03900 0.00673 -0.00509
K3 -0.05055 -0.03546 -0.00889
K4 0.01810 -0.00635 -0.02094
K5 -0.01286 0.03051 -0.02027
K6 0.00196 -0.00133 0.00346
K7 -0.00444 -0.00640 0.00534
Ag1 0.00582 -0.06257 -0.02884
Ag2 0.01099 0.04471 -0.03727
Ag3 -0.02619 0.02360 -0.01582
Ag4 0.01972 0.01048 -0.01135
Ag5 -0.01649 -0.04305 -0.00408
Ag6 0.02965 -0.01252 0.03066
Ag7 0.03045 -0.02066 -0.01915
Hg1 0.04000 0.00067 0.01333
Hg2 -0.02257 0.03047 -0.03418
Hg3 -0.00593 0.05131 -0.02535
Hg4 0.01181 -0.01446 0.00811
Hg5 -0.01581 0.00496 -0.00324
Hg6 0.02708 0.02321 -0.02642
Hg7 0.00043 0.02360 0.03377
Hg8 0.01779 -0.03743 -0.01537
Tl1 -0.02614 -0.04737 0.02990
Tl2 0.08765 0.05518 -0.02805
Tl3 -0.04838 0.04481 0.02606
Tl4 0.00012 0.00745 0.09411
Tl5 -0.04090 -0.07829 0.00655
Tl6 -0.00882 -0.01921 -0.04445
Tl7 0.09878 -0.00263 -0.04188
```

A change of one cycle is a polarisation of one electron's charge times that vector over the volume. For the strain xx the phases change by -0.02287, 0.01282, -0.00773 over 2%. Multiplying by the unstrained vectors, dividing by 1024.20 Å³ and by the strain, and taking 1 e/Å² as 16.022 C/m² gives -0.154, 0.086, -0.065 C/m² along x, y and z. Here and below a 3×6 matrix has the polarisation along x, y and z as rows and the strains xx, yy, zz, yz, xz and xy as columns. With the atoms held, and averaged over the symmetry, the piezoelectric tensor e in C/m² is:

```
-0.154   0.020   0.022   0.011  -0.138   0.097
 0.086   0.135  -0.089  -0.013   0.008  -0.004
-0.065   0.096  -0.051  -0.002  -0.011   0.022
```

Real atoms don't stay put. The strain's forces on them, Λ, shift them by Φ⁻¹Λ, where Φ is the force constants, and the Born charges turn those shifts into a polarisation. The shifts, in Å for a strain of 1, are the following for one atom of each site, along x, y and z:

| Site | xx | yy | zz | yz | xz | xy |
| --- | --- | --- | --- | --- | --- | --- |
| O1 | -1.13 3.26 -0.33 | -0.33 -1.80 -0.12 | 0.37 0.08 0.61 | -0.14 -1.01 -0.80 | -0.62 2.27 1.03 | 0.63 2.49 1.81 |
| O2 | -1.35 -0.01 0.37 | -0.78 1.83 0.68 | -0.95 1.07 -0.22 | 0.34 0.81 0.42 | -0.27 0.18 -1.51 | -0.98 -0.14 -1.33 |
| O3 | 0.54 -0.32 0.27 | -0.84 -0.75 0.76 | 0.45 -0.83 0.29 | 0.49 0.21 -0.64 | -0.59 0.70 0.20 | 0.19 -0.21 1.16 |
| O4 | -1.23 0.12 0.50 | -0.78 -1.00 1.00 | -1.55 -2.18 1.13 | 0.96 0.37 -1.34 | 1.19 0.27 -0.85 | -0.55 -0.63 0.31 |
| O5 | -1.93 1.34 -0.03 | -0.72 1.17 0.82 | -0.76 0.63 -2.10 | 0.32 -0.14 0.37 | 0.08 -0.29 -0.49 | 1.19 -0.88 -0.06 |
| O6 | 1.75 -0.47 -0.43 | 0.43 0.10 0.98 | -0.39 0.69 1.29 | -0.09 0.48 0.13 | -0.59 0.39 -0.08 | -0.13 0.15 0.36 |
| O7 | -0.21 -0.15 0.32 | 0.35 -0.55 -1.42 | 1.21 -0.10 -0.48 | 0.06 -0.37 -0.39 | 0.18 -0.18 -0.32 | -0.18 -0.54 -0.82 |
| O8 | 0.64 0.59 0.86 | -0.62 2.54 0.50 | -1.49 0.37 1.80 | -0.60 1.08 0.56 | 0.39 -0.09 -0.81 | 0.75 -0.15 -0.56 |
| O9 | -0.72 -0.15 0.51 | 0.39 -0.53 0.51 | -0.21 -0.62 0.58 | -0.25 -0.52 -0.09 | -0.01 -0.05 -0.03 | 0.95 0.46 -0.33 |
| O10 | -1.43 -1.39 0.44 | -0.56 0.64 0.99 | -1.15 -1.06 0.98 | -0.41 0.12 -0.32 | 0.60 0.22 0.00 | -1.32 -0.66 -0.86 |
| O11 | -0.35 -1.08 0.07 | 0.86 -1.83 -0.18 | 0.83 -0.21 -1.96 | -0.07 -0.82 0.24 | -0.03 0.16 0.14 | 1.08 0.27 0.26 |
| O12 | 0.38 0.03 -0.35 | 2.67 1.72 -1.55 | -0.86 0.72 -0.19 | -0.89 -0.04 1.57 | -1.14 -1.01 -1.39 | 0.82 -0.85 -2.05 |
| O13 | 0.23 -0.58 0.04 | -0.35 0.53 0.30 | -0.75 1.14 2.60 | -0.27 -0.21 0.64 | 0.38 0.46 -0.38 | 0.50 0.69 0.43 |
| O14 | 1.89 0.55 0.53 | 1.65 -0.71 -2.44 | 0.85 1.19 -0.76 | -1.66 -0.84 1.64 | 0.71 -1.16 1.13 | -0.09 0.61 -2.09 |
| O15 | 1.65 0.68 -0.55 | 0.00 1.25 0.01 | 0.82 0.59 0.95 | -0.29 -0.50 0.19 | -0.24 -0.30 0.88 | 1.17 0.37 -0.08 |
| O16 | 0.73 0.02 -0.08 | 0.21 -0.97 -0.18 | -0.28 -0.04 0.98 | -0.34 -0.08 -0.13 | 0.46 -0.03 -0.27 | -0.43 0.27 -0.19 |
| O17 | 0.87 -0.86 0.41 | 0.51 1.00 -0.46 | 0.68 0.06 -0.48 | -0.24 0.22 0.36 | -0.48 -0.72 -0.60 | -0.38 -0.35 -1.51 |
| O18 | -0.10 1.08 -0.37 | -0.01 1.37 0.94 | -0.50 1.15 0.93 | 0.20 0.71 0.65 | -0.06 -0.11 0.17 | 0.06 -0.22 -0.47 |
| Na1 | -0.08 0.49 0.31 | 0.40 -0.20 0.31 | 1.09 0.47 -0.61 | -0.34 -0.41 0.08 | 0.22 -0.51 0.42 | 0.90 -0.17 -0.29 |
| Na2 | -0.89 0.45 0.36 | -0.02 1.59 1.13 | 0.05 -0.06 -0.41 | -0.29 1.04 0.42 | -0.02 -0.38 -0.69 | 0.26 -0.38 -1.11 |
| Na3 | 1.03 -0.53 0.47 | 0.25 0.58 0.25 | -0.42 -0.37 1.98 | -0.32 -0.07 -0.22 | 0.05 0.33 -0.74 | 0.46 0.40 0.26 |
| Na4 | 0.64 -0.14 -0.80 | 1.08 0.03 -1.13 | 0.04 1.04 0.52 | -0.27 0.32 0.56 | -0.55 -0.02 0.10 | 0.36 -0.20 -0.91 |
| Na5 | -0.56 0.08 -0.19 | 0.24 -1.08 -3.13 | 0.60 0.05 -0.91 | 0.02 0.05 0.58 | -0.35 0.11 -1.07 | 0.58 0.35 -1.34 |
| Na6 | -0.68 -0.19 -0.17 | 0.02 -1.22 -2.41 | -0.53 -0.04 -1.34 | 0.27 0.86 0.19 | -0.04 0.86 -0.40 | 1.44 -1.09 0.49 |
| Na7 | 0.08 0.52 0.65 | -0.12 -0.19 -0.25 | -0.28 0.33 0.17 | 0.80 -0.27 -0.26 | 0.56 0.09 -0.71 | -0.96 0.26 -0.31 |
| K1 | 0.79 0.05 -0.38 | 0.52 -2.37 0.41 | 0.47 -1.20 -1.70 | 0.29 0.59 -0.60 | 1.40 -0.36 -0.37 | -0.23 0.07 1.34 |
| K2 | -1.31 -0.20 0.20 | -0.33 -0.08 0.02 | -1.07 -1.01 1.59 | -0.17 0.26 0.06 | 0.05 -0.26 -0.69 | -0.92 -0.09 0.82 |
| K3 | -0.55 0.84 0.83 | -0.71 1.44 0.90 | -1.12 -1.36 2.05 | 0.28 0.29 -0.37 | -0.33 0.82 0.47 | 0.02 0.54 0.54 |
| K4 | 1.54 -0.87 -0.05 | -0.53 0.74 0.62 | 1.16 1.62 1.46 | 0.09 -0.21 -0.29 | -0.36 1.03 1.17 | -0.40 0.38 1.66 |
| K5 | -1.43 0.40 1.16 | -0.80 -0.76 1.71 | -0.54 -0.70 1.82 | 0.45 0.66 -0.03 | 0.37 0.16 -0.07 | 0.04 -1.39 0.62 |
| K6 | -0.04 0.83 -1.44 | -0.15 2.25 -2.32 | 0.60 0.69 -1.32 | -0.13 -0.26 -0.62 | -0.49 0.36 0.28 | 0.82 -0.08 0.99 |
| K7 | -1.27 0.42 1.12 | -0.49 1.97 0.68 | -0.07 1.21 2.32 | -0.58 0.07 1.91 | 1.09 -0.54 -0.33 | 0.74 0.32 -0.55 |
| Ag1 | -1.26 -1.10 0.51 | 0.74 0.04 -0.34 | -2.10 -0.89 -1.99 | 0.40 -1.12 -0.66 | 1.16 0.42 -0.04 | -0.17 0.23 0.31 |
| Ag2 | -1.11 0.11 0.15 | 0.32 -0.84 1.14 | -0.67 -1.54 -3.17 | 0.19 -0.69 -0.68 | 1.34 0.50 1.75 | 0.60 -0.45 1.50 |
| Ag3 | 1.04 -0.18 -1.12 | -1.31 -4.21 -0.87 | 1.51 0.63 -2.75 | 0.61 1.44 0.17 | -0.71 -0.87 2.20 | -0.59 -1.13 -1.06 |
| Ag4 | 1.87 -0.89 -0.33 | 1.90 -0.60 -0.91 | 1.33 -2.00 -3.04 | 0.31 -2.12 0.08 | -0.42 -1.05 0.16 | -0.20 1.33 -0.56 |
| Ag5 | 0.27 0.91 -1.32 | 0.24 0.16 1.08 | 2.01 3.24 -1.20 | 0.37 1.34 0.25 | -0.46 -0.35 0.64 | -0.66 0.51 -0.03 |
| Ag6 | 0.00 0.27 -0.66 | -1.10 -0.70 0.78 | -0.33 -0.29 -2.57 | 0.42 0.21 -0.28 | 0.18 0.02 0.55 | -0.53 -1.00 0.28 |
| Ag7 | 1.25 -0.96 -1.10 | 0.37 -0.54 0.49 | -1.15 -0.80 -0.23 | -0.12 1.18 -0.16 | 0.16 0.80 -0.16 | -0.44 0.96 0.36 |
| Hg1 | -0.30 0.48 -0.07 | 0.01 -0.78 -0.41 | 0.50 0.36 0.59 | -0.17 -0.23 -0.16 | -0.61 0.56 0.26 | -0.11 0.59 0.34 |
| Hg2 | 0.29 0.63 0.48 | 1.56 2.48 0.03 | -1.63 0.35 0.55 | -0.81 0.40 0.90 | -0.37 -0.34 -1.08 | 1.47 -0.27 -0.84 |
| Hg3 | -0.74 -0.10 -0.12 | -6.55 -1.32 0.67 | 0.98 0.58 0.10 | 2.20 0.71 0.05 | -0.76 0.41 -0.07 | -1.96 -1.25 1.64 |
| Hg4 | 0.21 -1.01 -0.98 | 2.92 -1.70 -1.22 | -0.17 -1.60 0.49 | -0.27 -0.06 -0.49 | -1.43 -0.09 0.34 | -0.72 -0.50 1.32 |
| Hg5 | -0.73 -0.96 -0.65 | 0.10 -0.28 -0.48 | 0.20 -0.41 -0.87 | -0.42 -0.51 0.08 | -0.19 -0.03 0.65 | 0.49 -0.10 0.16 |
| Hg6 | 0.92 -0.74 0.14 | -0.52 -0.66 0.42 | 2.79 -0.14 -2.02 | 1.10 0.19 -0.67 | 0.05 -0.02 0.36 | -1.29 -0.30 1.94 |
| Hg7 | 0.11 -1.23 0.00 | 0.94 0.04 -0.85 | 2.24 -1.99 -0.63 | -0.69 -3.47 0.04 | -0.20 -1.98 1.78 | -0.16 0.48 -0.90 |
| Hg8 | -1.27 -0.20 0.53 | -0.15 0.37 0.04 | -0.32 0.44 -0.16 | 0.43 0.46 -0.34 | -0.03 0.25 -1.15 | -0.81 -0.38 -0.91 |
| Tl1 | -1.08 0.56 0.16 | 0.04 -0.12 0.72 | 0.13 0.61 3.23 | -0.72 -0.30 -0.56 | 0.78 -0.44 -0.27 | 0.32 0.33 -0.23 |
| Tl2 | 0.24 0.38 0.17 | -1.19 1.05 0.51 | -0.88 1.14 1.40 | 0.34 1.03 0.41 | 0.38 0.07 -0.50 | -1.56 -0.17 -1.07 |
| Tl3 | -0.80 -0.16 0.13 | 0.68 -1.35 0.95 | -0.09 -0.62 2.58 | -0.75 -0.34 -1.74 | 0.34 -0.61 -0.95 | 0.21 -0.17 0.39 |
| Tl4 | 1.03 -0.20 0.48 | 0.07 0.88 -0.62 | -0.82 0.09 -2.25 | -0.38 -0.51 -0.47 | -0.13 -0.72 -0.30 | -0.18 0.12 -0.89 |
| Tl5 | 1.34 -0.07 0.33 | -0.26 1.32 -0.27 | -0.07 0.22 2.05 | 0.33 -0.07 0.11 | -0.37 0.64 1.16 | -0.07 1.19 1.56 |
| Tl6 | 0.56 -0.29 -0.50 | 0.01 1.00 0.09 | 1.72 -1.16 -0.97 | 0.25 -0.69 0.32 | -0.04 0.22 0.95 | 0.81 0.72 0.00 |
| Tl7 | 0.67 -0.03 -0.44 | -0.27 -0.94 1.12 | -1.46 0.47 -0.80 | 0.16 0.75 -0.65 | -0.24 0.23 -0.46 | -0.87 -0.35 0.50 |

They add this to e, in C/m²:

```
-0.094  -0.160   0.090   0.142   0.060  -0.060
-0.099  -0.208  -0.148   0.057   0.096   0.008
-0.140  -0.098  -0.216  -0.105   0.100   0.213
```

So the whole tensor is:

```
-0.248  -0.140   0.112   0.152  -0.078   0.038
-0.012  -0.073  -0.237   0.045   0.103   0.004
-0.205  -0.002  -0.268  -0.107   0.089   0.235
```

Its largest entry has a size of 0.27 ± 0.01 C/m². Worked out again, it changes by 0.001 with every frequency raised by 0.08%, as the tests moved the first frozen mode, with its noise added in quadrature; by 0.001 with the Born charges raised by the program's estimate of their error. In quadrature those give 0.001.

The same shifts lower the elastic constants by ΛᵀΦ⁻¹Λ/V, from a mean of 108.0 GPa for C₁₁, C₂₂ and C₃₃ with the atoms held to 56.0. At zero field, in GPa, they are:

```
57.3  30.2  30.7   0.9  -0.5   0.9
30.2  66.4  33.3   3.0   1.1  -0.7
30.7  33.3  44.4  -3.5  -4.0  -0.9
 0.9   3.0  -3.5  19.1   0.5   1.1
-0.5   1.1  -4.0   0.5  15.7  -0.5
 0.9  -0.7  -0.9   1.1  -0.5  13.8
```

The response to a stress is d = e C⁻¹, in pC/N:

```
-9.06  -5.25  13.54  11.63  -1.66   2.92
 3.63   1.42  -8.49   0.29   4.43  -0.29
-1.85   6.06  -9.34  -9.35   3.59  17.68
```

Over all directions, the largest longitudinal coefficient, the charge on two faces for a force across them, is 17.7 ± 0.2 pC/N, along (0.36, -0.34, -0.87). Worked out again, it changes by 0.19 with every frequency raised by 0.08%, as the tests moved the first frozen mode, with its noise added in quadrature; by 0.04 with the Born charges raised by the program's estimate of their error. In quadrature those give 0.19. The strained cells' mesh, cutoff and step weren't tested, and aren't in these error bars. In Kelvin's form, which doubles the shear constants, the lowest eigenvalue of the elastic constants is 14.0 GPa.

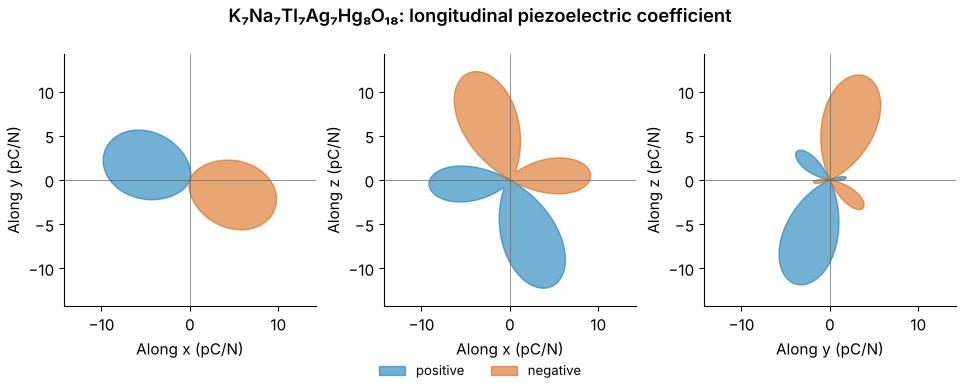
The longitudinal piezoelectric coefficient of polymorph F1 of K7Na7Tl7Ag7Hg8O18 in the three Cartesian planes. The distance from the centre is its size along that direction, and the colour its sign. A plane that looks empty has almost none.

## Polarisation

The point group 1 is polar. A polarisation has a meaning only against a non-polar reference, and no centrosymmetric arrangement was found in this cell, so none is given.

## Second harmonics

Third-order perturbation theory in r²SCAN gives the electrons' static second-order susceptibility, half of which is the second-harmonic tensor. In pm/V, with the harmonic's polarisation as rows and the pump's pairs xx, yy, zz, yz, xz and xy as columns, it returned the susceptibility:

```
125.9721  -11.4306  -78.3182  -14.1151  -38.6444  -65.4539
-65.4539   49.4884  -47.8630  -15.0857  -14.1151  -11.4306
-38.6444  -15.0857   72.2732  -47.8630  -78.3182  -14.1151
```

Halved and averaged over the symmetry, that is:

```
 62.986   -5.715  -39.159   -7.058  -19.322  -32.727
-32.727   24.744  -23.932   -7.543   -7.058   -5.715
-19.322   -7.543   36.137  -23.932  -39.159   -7.058
```

The largest static second-harmonic coefficient is d₁₁ = 62.99 ± 0.09 pm/V, and the root mean square for a powder is 46.1. That error bar is the program's own estimate, and leaves out the cutoff and the relaxation's tolerance, which can matter more. These are the limits at long wavelength. The indices' dispersion, which decides whether the phases can be matched, isn't included.

The error bars are numerical, and rounded up. They leave out the functional's own error, which is usually the larger, and all effects of temperature.

These are this log's own runs. The modes and the unstrained crystal's tensors are from those of the earlier logs, whose wall times name their builds.

```
Our DFT code, r²SCAN+rVV10, the stress and forces of a strained cell: 54 atoms (P1 at rest), 4×4×3 k-points, 500 eV, 56 s (median of 12 runs) on one NVIDIA H100 GPU
```

## Limits

All values are at 0 K, for a single domain.
